# Native point defects: TlPPo3, polymorph S2 (part 2 of 2)

Calculated with VASP (r²SCAN+rVV10), except where a learned potential is named.

The nominal charges in TlPPo3 are Tl +1, P +5 and Po -2.

## The defects, one by one

E_defect − E_perfect = −3812.6420 − (−3822.2579) = 9.616 eV.

With the second sampling of k the same atoms gave this.

```
   1 F= -.38115398E+04 E0= -.38114670E+04  d E =-.145592E+00
```

There the difference is −3811.4670 − (−3821.2012) = 9.734 eV, which is the one used, as that mesh is denser. The error bar is √(0.118² + 0.001²), which is rounded to 0.12 eV.

Against the pure elements, E_f = 9.734 + (−8.898) = 0.84 ± 0.12 eV. It becomes 0.84 + (0.08) = 0.92 eV when fixed by the rival phases.

### The P interstitial, from void 6

#### Charge 0

VASP printed this energy after each step of the relaxation, in eV, and then these last iterations.

```
   1 F= -.38299152E+04 E0= -.38298604E+04  d E =-.109507E+00
   1 F= -.38302547E+04 E0= -.38302059E+04  d E =-.383025E+04
   2 F= -.38303294E+04 E0= -.38302852E+04  d E =-.383033E+04
   3 F= -.38303662E+04 E0= -.38303221E+04  d E =-.383037E+04
   4 F= -.38303871E+04 E0= -.38303438E+04  d E =-.383039E+04
   5 F= -.38303999E+04 E0= -.38303584E+04  d E =-.383040E+04
   6 F= -.38304238E+04 E0= -.38303816E+04  d E =-.383042E+04
   7 F= -.38304391E+04 E0= -.38303959E+04  d E =-.383044E+04
   8 F= -.38304533E+04 E0= -.38304092E+04  d E =-.383045E+04
   9 F= -.38304744E+04 E0= -.38304297E+04  d E =-.383047E+04
  10 F= -.38304907E+04 E0= -.38304458E+04  d E =-.383049E+04
  11 F= -.38305200E+04 E0= -.38304742E+04  d E =-.383052E+04
  12 F= -.38305550E+04 E0= -.38305085E+04  d E =-.383055E+04
  13 F= -.38305581E+04 E0= -.38305117E+04  d E =-.383056E+04
  14 F= -.38305779E+04 E0= -.38305308E+04  d E =-.383058E+04
  15 F= -.38305978E+04 E0= -.38305509E+04  d E =-.383060E+04
  16 F= -.38306055E+04 E0= -.38305588E+04  d E =-.383061E+04
  17 F= -.38305862E+04 E0= -.38305391E+04  d E =-.383059E+04
  18 F= -.38306144E+04 E0= -.38305673E+04  d E =-.383061E+04
  19 F= -.38306169E+04 E0= -.38305689E+04  d E =-.383062E+04
  20 F= -.38306125E+04 E0= -.38305640E+04  d E =-.383061E+04
  21 F= -.38306184E+04 E0= -.38305697E+04  d E =-.383062E+04
  22 F= -.38305968E+04 E0= -.38305472E+04  d E =-.383060E+04
  23 F= -.38306261E+04 E0= -.38305764E+04  d E =-.383063E+04
  24 F= -.38306295E+04 E0= -.38305790E+04  d E =-.383063E+04
  25 F= -.38306088E+04 E0= -.38305588E+04  d E =-.383061E+04
  26 F= -.38306359E+04 E0= -.38305853E+04  d E =-.383064E+04
  27 F= -.38306406E+04 E0= -.38305899E+04  d E =-.383064E+04
  28 F= -.38306432E+04 E0= -.38305923E+04  d E =-.383064E+04
  29 F= -.38306406E+04 E0= -.38305897E+04  d E =-.383064E+04
  30 F= -.38306403E+04 E0= -.38305891E+04  d E =-.383064E+04
  31 F= -.38306448E+04 E0= -.38305938E+04  d E =-.383064E+04
  32 F= -.38306442E+04 E0= -.38305935E+04  d E =-.383064E+04
  33 F= -.38306446E+04 E0= -.38305944E+04  d E =-.383064E+04
  34 F= -.38306487E+04 E0= -.38305986E+04  d E =-.383065E+04
  35 F= -.38306443E+04 E0= -.38305942E+04  d E =-.383064E+04
   1 F= -.38306486E+04 E0= -.38305981E+04  d E =-.101062E+00

       N       E                     dE             d eps       ncg     rms          rms(c)
...
DAV:   3    -0.383063427130E+04    0.40678E-01   -0.89921E-01 11790   0.199E+00    0.334E+00
DAV:   4    -0.383065419644E+04   -0.19925E-01   -0.16779E-01 12705   0.983E-01    0.116E+00
DAV:   5    -0.383064954830E+04    0.46481E-02   -0.21798E-02 11250   0.578E-01    0.609E-01
DAV:   6    -0.383064840713E+04    0.11412E-02   -0.11693E-02 12105   0.288E-01    0.216E-01
DAV:   7    -0.383064860037E+04   -0.19324E-03   -0.23846E-03 10455   0.137E-01    0.994E-02
DAV:   8    -0.383064859760E+04    0.27675E-05   -0.30481E-04  5955   0.517E-02
   1 F= -.38306486E+04 E0= -.38305981E+04  d E =-.101062E+00

  free  energy   TOTEN  =     -3830.64859760 eV
  energy  without entropy=    -3830.54753550  energy(sigma->0) =    -3830.59806655
```

It started from PET-MAD's structure, slightly shaken. In 37 steps F fell by 0.73 eV, E0 ended at −3830.5981 eV, and the largest force ended at 0.046 eV/Å. The relaxation and the second sampling of k took 192 min of wall time on 60 CPU cores.

Its atoms are P 1 to 17, Tl 18 to 33 and Po 34 to 81. These are the relaxed atoms nearest to the defect, and any others that moved far.

| Atom | From the defect (Å) | Offset x, y, z (Å) | Moved (Å) |
|---|---|---|---|
| P17 (the defect's) | 0.00 | 0.00 0.00 0.00 |  |
| Po41 | 2.59 | 2.53 −0.52 −0.15 | 1.03 |
| Po77 | 2.60 | −0.70 −0.82 2.36 | 1.97 |
| Po34 | 2.73 | −0.06 2.72 0.14 | 0.12 |
| Tl33 | 3.16 | −1.97 −0.10 −2.47 | 0.99 |
| Po65 | 3.86 | −3.55 −0.93 1.20 | 1.16 |
| Po64 | 4.09 | 0.06 −4.06 0.51 | 0.29 |
| Po46 | 4.19 | 3.18 2.73 0.16 | 0.14 |
| Po70 | 4.27 | −3.30 2.71 0.15 | 0.12 |
| Po66 | 4.41 | 0.32 −3.52 −2.63 | 0.20 |
| Po72 | 4.45 | −0.35 3.13 −3.14 | 0.05 |
| Po50 | 4.53 | 1.49 2.22 3.66 | 0.29 |
| Tl20 | 4.53 | 3.18 −0.83 3.12 | 0.95 |
| Po62 | 4.78 | −1.77 2.39 3.74 | 0.21 |
| Po80 | 5.83 | −1.50 −3.75 4.20 | 0.32 |
| Po68 | 5.93 | 1.72 −3.98 4.05 | 0.33 |
| Po53 | 6.27 | 6.23 −0.59 0.41 | 0.56 |
| Po58 | 6.88 | 6.42 2.47 0.14 | 0.36 |
| Tl28 | 7.08 | −5.97 −0.90 3.70 | 1.80 |
| Po44 | 7.49 | −4.73 −4.13 4.07 | 0.33 |
| Po56 | 7.55 | 4.97 −3.98 4.06 | 0.39 |

E_defect − E_perfect = −3830.5981 − (−3822.2579) = −8.340 eV.

With the second sampling of k the same atoms gave this.

```
   1 F= -.38294885E+04 E0= -.38294015E+04  d E =-.173979E+00
```

There the difference is −3829.4015 − (−3821.2012) = −8.200 eV, which is the one used, as that mesh is denser. The error bar is √(0.140² + 0.006²), which is rounded to 0.14 eV.

Against the pure elements, E_f = −8.200 − (−8.898) = 0.70 ± 0.14 eV. It becomes 0.70 − (0.08) = 0.62 eV when fixed by the rival phases.

### The P-on-Tl antisite, on site Tl5

#### Charge 0

VASP printed this energy after each step of the relaxation, in eV, and then these last iterations.

```
   1 F= -.37764593E+04 E0= -.37764108E+04  d E =-.969484E-01
   1 F= -.37766522E+04 E0= -.37766073E+04  d E =-.377665E+04
   2 F= -.37767078E+04 E0= -.37766662E+04  d E =-.377671E+04
   3 F= -.37767428E+04 E0= -.37767034E+04  d E =-.377674E+04
   4 F= -.37767568E+04 E0= -.37767177E+04  d E =-.377676E+04
   5 F= -.37767683E+04 E0= -.37767290E+04  d E =-.377677E+04
   6 F= -.37767691E+04 E0= -.37767290E+04  d E =-.377677E+04
   7 F= -.37767784E+04 E0= -.37767381E+04  d E =-.377678E+04
   8 F= -.37767749E+04 E0= -.37767349E+04  d E =-.377677E+04
   9 F= -.37767833E+04 E0= -.37767432E+04  d E =-.377678E+04
  10 F= -.37767529E+04 E0= -.37767122E+04  d E =-.377675E+04
  11 F= -.37767862E+04 E0= -.37767459E+04  d E =-.377679E+04
   1 F= -.37767869E+04 E0= -.37767464E+04  d E =-.809225E-01

       N       E                     dE             d eps       ncg     rms          rms(c)
...
DAV:   2    -0.377679372775E+04    0.12069E+00   -0.72457E-01 11310   0.174E+00    0.434E+00
DAV:   3    -0.377678183877E+04    0.11889E-01   -0.28440E-01 11745   0.123E+00    0.168E+00
DAV:   4    -0.377678785813E+04   -0.60194E-02   -0.58592E-02 11985   0.629E-01    0.649E-01
DAV:   5    -0.377678752223E+04    0.33590E-03   -0.46881E-03 10875   0.235E-01    0.386E-01
DAV:   6    -0.377678680267E+04    0.71956E-03   -0.25018E-03 11280   0.160E-01    0.118E-01
DAV:   7    -0.377678686160E+04   -0.58935E-04   -0.12672E-03  9960   0.743E-02
   1 F= -.37767869E+04 E0= -.37767464E+04  d E =-.809225E-01

  free  energy   TOTEN  =     -3776.78686160 eV
  energy  without entropy=    -3776.70593907  energy(sigma->0) =    -3776.74640034
```

It started from PET-MAD's structure, slightly shaken. In 13 steps F fell by 0.33 eV, E0 ended at −3776.7464 eV, and the largest force ended at 0.019 eV/Å. The relaxation and the second sampling of k took 71 min of wall time on 60 CPU cores.

Its atoms are P 1 to 17, Tl 18 to 32 and Po 33 to 80. These are the relaxed atoms nearest to the defect, and any others that moved far.

| Atom | From the defect (Å) | Offset x, y, z (Å) | Moved (Å) |
|---|---|---|---|
| P9 (the defect's) | 0.00 | 0.00 0.00 0.00 | 0.52 |
| Po46 | 2.64 | −1.30 −0.04 −2.29 | 0.34 |
| Po34 | 2.65 | 2.15 −0.13 −1.55 | 0.89 |
| Po55 | 2.72 | 0.07 2.58 0.86 | 0.76 |
| Tl23 | 3.47 | 0.19 −1.52 3.11 | 0.44 |
| Po49 | 3.88 | −0.23 −3.83 0.63 | 0.11 |
| Po68 | 3.98 | −3.23 −1.14 2.02 | 0.20 |
| Po44 | 4.15 | 3.36 −1.21 2.11 | 0.16 |
| Po51 | 4.29 | −1.09 3.25 −2.58 | 0.24 |
| Po42 | 4.31 | 0.32 1.83 3.89 | 0.09 |
| Po67 | 4.39 | −3.21 2.83 1.00 | 0.13 |
| Po43 | 4.51 | 3.34 2.85 1.01 | 0.12 |
| Po39 | 4.55 | 2.16 3.11 −2.52 | 0.05 |
| Po33 | 4.63 | −1.30 −3.43 −2.83 | 0.15 |
| Tl29 | 6.40 | 6.38 −0.03 0.42 | 0.33 |

E_defect − E_perfect = −3776.7464 − (−3822.2579) = 45.512 eV.

With the second sampling of k the same atoms gave this.

```
   1 F= -.37757722E+04 E0= -.37756917E+04  d E =-.160913E+00
```

There the difference is −3775.6917 − (−3821.2012) = 45.509 eV, which is the one used, as that mesh is denser. The error bar is √(0.002² + 0.001²), which is rounded to 0.01 eV.

Against the pure elements, E_f = 45.509 + (−52.809) − (−8.898) = 1.60 ± 0.01 eV. It becomes 1.60 + (−0.35) − (0.08) = 1.17 eV when fixed by the rival phases.

### The P-on-Po antisite, on site Po22

#### Charge 0

VASP printed this energy after each step of the relaxation, in eV, and then these last iterations.

```
   1 F= -.37711411E+04 E0= -.37710995E+04  d E =-.831691E-01
   1 F= -.37712148E+04 E0= -.37711739E+04  d E =-.377121E+04
   2 F= -.37712404E+04 E0= -.37712001E+04  d E =-.377124E+04
   3 F= -.37712510E+04 E0= -.37712108E+04  d E =-.377125E+04
   4 F= -.37712553E+04 E0= -.37712156E+04  d E =-.377126E+04
   5 F= -.37712570E+04 E0= -.37712176E+04  d E =-.377126E+04
   6 F= -.37712620E+04 E0= -.37712229E+04  d E =-.377126E+04
   7 F= -.37712639E+04 E0= -.37712247E+04  d E =-.377126E+04
   8 F= -.37712661E+04 E0= -.37712268E+04  d E =-.377127E+04
   9 F= -.37712670E+04 E0= -.37712277E+04  d E =-.377127E+04
  10 F= -.37712685E+04 E0= -.37712294E+04  d E =-.377127E+04
  11 F= -.37712677E+04 E0= -.37712290E+04  d E =-.377127E+04
  12 F= -.37712690E+04 E0= -.37712302E+04  d E =-.377127E+04
  13 F= -.37712202E+04 E0= -.37711815E+04  d E =-.377122E+04
  14 F= -.37712693E+04 E0= -.37712307E+04  d E =-.377127E+04
   1 F= -.37712693E+04 E0= -.37712307E+04  d E =-.771816E-01

       N       E                     dE             d eps       ncg     rms          rms(c)
...
DAV:   2    -0.377126612608E+04    0.13189E+00   -0.54561E-01 11880   0.164E+00    0.292E+00
DAV:   3    -0.377126468141E+04    0.14447E-02   -0.17721E-01 11880   0.841E-01    0.158E+00
DAV:   4    -0.377127008173E+04   -0.54003E-02   -0.37688E-02 12825   0.434E-01    0.514E-01
DAV:   5    -0.377126951172E+04    0.57001E-03   -0.46180E-03 11595   0.238E-01    0.267E-01
DAV:   6    -0.377126921304E+04    0.29868E-03   -0.22216E-03 10140   0.130E-01    0.104E-01
DAV:   7    -0.377126925652E+04   -0.43484E-04   -0.61326E-04  7680   0.618E-02
   1 F= -.37712693E+04 E0= -.37712307E+04  d E =-.771816E-01

  free  energy   TOTEN  =     -3771.26925652 eV
  energy  without entropy=    -3771.19207491  energy(sigma->0) =    -3771.23066572
```

It started from PET-MAD's structure, slightly shaken. In 16 steps F fell by 0.13 eV, E0 ended at −3771.2307 eV, and the largest force ended at 0.022 eV/Å. The relaxation and the second sampling of k took 174 min of wall time on 60 CPU cores.

Its atoms are P 1 to 17, Tl 18 to 33 and Po 34 to 80. These are the relaxed atoms nearest to the defect, and any others that moved far.

| Atom | From the defect (Å) | Offset x, y, z (Å) | Moved (Å) |
|---|---|---|---|
| P9 (the defect's) | 0.00 | 0.00 0.00 0.00 | 0.39 |
| Po44 | 2.69 | −0.15 1.11 −2.44 | 0.18 |
| Po45 | 2.74 | 0.00 −2.41 −1.31 | 0.37 |
| Po43 | 2.95 | −2.92 0.23 0.34 | 0.24 |
| Po66 | 3.15 | 3.13 0.23 0.31 | 0.21 |
| Tl26 | 3.17 | 0.93 3.00 0.43 | 0.34 |
| P17 | 3.25 | 0.45 −1.03 3.05 | 0.15 |
| P4 | 4.19 | −2.77 −0.95 2.99 | 0.10 |
| P5 | 4.22 | −1.14 0.00 4.07 | 0.11 |
| Po79 | 4.25 | 3.07 1.58 −2.48 | 0.08 |
| Tl19 | 4.37 | 0.44 −4.00 1.70 | 0.03 |
| Po55 | 4.47 | −3.37 1.57 −2.48 | 0.10 |
| Tl24 | 4.50 | −3.05 −3.30 −0.06 | 0.07 |
| P10 | 4.59 | 2.04 −0.04 4.11 | 0.07 |
| Tl28 | 5.53 | 0.32 4.59 −3.06 | 0.36 |

E_defect − E_perfect = −3771.2307 − (−3822.2579) = 51.027 eV.

With the second sampling of k the same atoms gave this.

```
   1 F= -.37702695E+04 E0= -.37701883E+04  d E =-.162419E+00
```

There the difference is −3770.1883 − (−3821.2012) = 51.013 eV, which is the one used, as that mesh is denser. The error bar is √(0.014² + 0.001²), which is rounded to 0.02 eV.

Against the pure elements, E_f = 51.013 − (−8.898) + (−59.029) = 0.88 ± 0.02 eV. It becomes 0.88 − (0.08) + (0.08) = 0.88 eV when fixed by the rival phases.

### The Po vacancy, on site Po12

#### Charge 0

VASP printed this energy after each step of the relaxation, in eV, and then these last iterations.

```
   1 F= -.37628638E+04 E0= -.37628307E+04  d E =-.662045E-01
   1 F= -.37629538E+04 E0= -.37629214E+04  d E =-.376295E+04
   2 F= -.37629839E+04 E0= -.37629514E+04  d E =-.376298E+04
   3 F= -.37630048E+04 E0= -.37629722E+04  d E =-.376300E+04
   4 F= -.37630181E+04 E0= -.37629852E+04  d E =-.376302E+04
   5 F= -.37630217E+04 E0= -.37629885E+04  d E =-.376302E+04
   6 F= -.37630214E+04 E0= -.37629878E+04  d E =-.376302E+04
   7 F= -.37630221E+04 E0= -.37629883E+04  d E =-.376302E+04
   8 F= -.37630260E+04 E0= -.37629925E+04  d E =-.376303E+04
   9 F= -.37630222E+04 E0= -.37629893E+04  d E =-.376302E+04
  10 F= -.37630347E+04 E0= -.37630016E+04  d E =-.376303E+04
  11 F= -.37630055E+04 E0= -.37629712E+04  d E =-.376301E+04
  12 F= -.37630377E+04 E0= -.37630042E+04  d E =-.376304E+04
  13 F= -.37630384E+04 E0= -.37630049E+04  d E =-.376304E+04
   1 F= -.37630387E+04 E0= -.37630052E+04  d E =-.669385E-01

       N       E                     dE             d eps       ncg     rms          rms(c)
...
DAV:   2    -0.376303839876E+04    0.96002E-01   -0.38875E-01 11610   0.127E+00    0.242E+00
DAV:   3    -0.376303507925E+04    0.33195E-02   -0.13694E-01 11835   0.795E-01    0.122E+00
DAV:   4    -0.376303911920E+04   -0.40399E-02   -0.27541E-02 12390   0.354E-01    0.434E-01
DAV:   5    -0.376303892776E+04    0.19145E-03   -0.21697E-03 10320   0.173E-01    0.236E-01
DAV:   6    -0.376303865687E+04    0.27089E-03   -0.11588E-03  9450   0.105E-01    0.727E-02
DAV:   7    -0.376303868913E+04   -0.32260E-04   -0.43006E-04  7035   0.445E-02
   1 F= -.37630387E+04 E0= -.37630052E+04  d E =-.669385E-01

  free  energy   TOTEN  =     -3763.03868913 eV
  energy  without entropy=    -3762.97175065  energy(sigma->0) =    -3763.00521989
```

It started from PET-MAD's structure, slightly shaken. In 15 steps F fell by 0.17 eV, E0 ended at −3763.0052 eV, and the largest force ended at 0.009 eV/Å. The relaxation and the second sampling of k took 83 min of wall time on 60 CPU cores.

Its atoms are P 1 to 16, Tl 17 to 32 and Po 33 to 79. These are the relaxed atoms nearest to the defect, and any others that moved far.

| Atom | From the defect (Å) | Offset x, y, z (Å) | Moved (Å) |
|---|---|---|---|
| Po37 | 2.75 | −0.51 −2.38 −1.28 | 0.39 |
| Tl23 | 2.78 | −2.36 −0.66 1.31 | 0.71 |
| Po53 | 3.05 | 0.24 2.45 1.80 | 0.28 |
| Tl18 | 3.53 | 0.71 −1.30 3.21 | 0.24 |
| Tl21 | 3.73 | −3.25 0.94 −1.57 | 0.12 |
| Tl31 | 3.77 | 3.48 −0.45 1.37 | 0.11 |
| Tl29 | 3.80 | 3.25 1.14 −1.62 | 0.12 |
| Po43 | 3.93 | 0.04 3.77 −1.09 | 0.31 |
| Po72 | 3.98 | 2.71 −2.57 −1.37 | 0.26 |
| Po36 | 4.23 | −0.66 −3.93 1.42 | 0.18 |
| Po42 | 4.52 | −2.98 2.87 1.82 | 0.16 |
| Po34 | 4.80 | −1.42 0.90 −4.49 | 0.02 |
| Po48 | 4.86 | −3.72 −2.77 −1.46 | 0.18 |
| Po65 | 4.94 | 3.46 3.01 1.84 | 0.09 |
| Tl25 | 6.10 | 0.86 5.79 1.71 | 0.33 |
| Tl19 | 6.38 | −2.18 −5.73 −1.75 | 0.41 |
| Tl27 | 7.08 | 3.55 −5.91 −1.63 | 0.38 |

E_defect − E_perfect = −3763.0052 − (−3822.2579) = 59.253 eV.

With the second sampling of k the same atoms gave this.

```
   1 F= -.37620343E+04 E0= -.37619629E+04  d E =-.142991E+00
```

There the difference is −3761.9628 − (−3821.2012) = 59.238 eV, which is the one used, as that mesh is denser. The error bar is √(0.014² + 0.001²), which is rounded to 0.02 eV.

Against the pure elements, E_f = 59.238 + (−59.029) = 0.21 ± 0.02 eV. It becomes 0.21 + (0.08) = 0.29 eV when fixed by the rival phases.

### The Po interstitial, from void 3

#### Charge 0

VASP printed this energy after each step of the relaxation, in eV, and then these last iterations.

```
   1 F= -.38809939E+04 E0= -.38809330E+04  d E =-.121824E+00
   1 F= -.38811007E+04 E0= -.38810425E+04  d E =-.388110E+04
   2 F= -.38811322E+04 E0= -.38810766E+04  d E =-.388113E+04
   3 F= -.38811456E+04 E0= -.38810911E+04  d E =-.388115E+04
   4 F= -.38811497E+04 E0= -.38810961E+04  d E =-.388115E+04
   5 F= -.38811530E+04 E0= -.38810991E+04  d E =-.388115E+04
   6 F= -.38811562E+04 E0= -.38811019E+04  d E =-.388116E+04
   7 F= -.38811565E+04 E0= -.38811018E+04  d E =-.388116E+04
   1 F= -.38811579E+04 E0= -.38811035E+04  d E =-.108920E+00

       N       E                     dE             d eps       ncg     rms          rms(c)
...
DAV:   2    -0.388116304531E+04    0.13682E+00   -0.55785E-01 11895   0.190E+00    0.336E+00
DAV:   3    -0.388115370301E+04    0.93423E-02   -0.23184E-01 12630   0.111E+00    0.172E+00
DAV:   4    -0.388115934294E+04   -0.56399E-02   -0.50757E-02 12870   0.533E-01    0.612E-01
DAV:   5    -0.388115843823E+04    0.90471E-03   -0.81477E-03 11640   0.310E-01    0.333E-01
DAV:   6    -0.388115791900E+04    0.51923E-03   -0.25436E-03 11700   0.161E-01    0.136E-01
DAV:   7    -0.388115792609E+04   -0.70952E-05   -0.12613E-03  9780   0.702E-02
   1 F= -.38811579E+04 E0= -.38811035E+04  d E =-.108920E+00

  free  energy   TOTEN  =     -3881.15792609 eV
  energy  without entropy=    -3881.04900590  energy(sigma->0) =    -3881.10346600
```

It started from PET-MAD's structure, slightly shaken. In 9 steps F fell by 0.16 eV, E0 ended at −3881.1035 eV, and the largest force ended at 0.015 eV/Å. The relaxation and the second sampling of k took 108 min of wall time on 60 CPU cores.

Its atoms are P 1 to 16, Tl 17 to 32 and Po 33 to 81. These are the relaxed atoms nearest to the defect, and any others that moved far.

| Atom | From the defect (Å) | Offset x, y, z (Å) | Moved (Å) |
|---|---|---|---|
| Po81 (the defect's) | 0.00 | 0.00 0.00 0.00 |  |
| Po40 | 3.05 | −0.12 −0.11 3.04 | 0.09 |
| Po53 | 3.23 | 0.16 −3.23 0.09 | 0.11 |
| Po35 | 3.30 | −0.56 3.23 −0.40 | 0.09 |
| Po38 | 3.35 | 0.49 0.09 −3.31 | 0.09 |
| Tl24 | 3.88 | 3.88 0.20 0.05 | 1.97 |
| P1 | 3.91 | 0.29 −2.73 −2.79 | 0.10 |
| Po45 | 4.26 | −0.29 3.15 2.85 | 0.19 |
| Tl32 | 4.28 | −4.28 0.02 −0.05 | 0.29 |
| Po47 | 4.45 | 2.68 3.52 −0.46 | 0.07 |
| Po74 | 4.45 | −2.77 0.13 −3.49 | 0.09 |
| Po65 | 4.57 | −3.09 −3.36 −0.02 | 0.09 |
| Po52 | 4.62 | 3.09 −0.34 3.41 | 0.16 |
| Po41 | 4.76 | 3.39 −3.34 0.01 | 0.09 |

E_defect − E_perfect = −3881.1035 − (−3822.2579) = −58.846 eV.

With the second sampling of k the same atoms gave this.

```
   1 F= -.38803346E+04 E0= -.38802606E+04  d E =-.148121E+00
```

There the difference is −3880.2606 − (−3821.2012) = −59.059 eV, which is the one used, as that mesh is denser. The error bar is √(0.214² + 0.001²), which is rounded to 0.22 eV.

Against the pure elements, E_f = −59.059 − (−59.029) = −0.03 ± 0.22 eV. It becomes −0.03 − (0.08) = −0.11 eV when fixed by the rival phases.

### The Po-on-Tl antisite, on site Tl6

#### Charge 0

VASP printed this energy after each step of the relaxation, in eV, and then these last iterations.

```
   1 F= -.38275815E+04 E0= -.38275375E+04  d E =-.879464E-01
   1 F= -.38276872E+04 E0= -.38276449E+04  d E =-.382769E+04
   2 F= -.38277151E+04 E0= -.38276739E+04  d E =-.382772E+04
   3 F= -.38277320E+04 E0= -.38276916E+04  d E =-.382773E+04
   4 F= -.38277430E+04 E0= -.38277042E+04  d E =-.382774E+04
   5 F= -.38277478E+04 E0= -.38277098E+04  d E =-.382775E+04
   6 F= -.38277541E+04 E0= -.38277167E+04  d E =-.382775E+04
   7 F= -.38277561E+04 E0= -.38277194E+04  d E =-.382776E+04
   8 F= -.38277591E+04 E0= -.38277226E+04  d E =-.382776E+04
   9 F= -.38277600E+04 E0= -.38277235E+04  d E =-.382776E+04
  10 F= -.38277625E+04 E0= -.38277259E+04  d E =-.382776E+04
  11 F= -.38277513E+04 E0= -.38277147E+04  d E =-.382775E+04
  12 F= -.38277630E+04 E0= -.38277266E+04  d E =-.382776E+04
  13 F= -.38277590E+04 E0= -.38277225E+04  d E =-.382776E+04
  14 F= -.38277656E+04 E0= -.38277294E+04  d E =-.382777E+04
  15 F= -.38277645E+04 E0= -.38277290E+04  d E =-.382776E+04
  16 F= -.38277653E+04 E0= -.38277300E+04  d E =-.382777E+04
   1 F= -.38277653E+04 E0= -.38277301E+04  d E =-.704835E-01

       N       E                     dE             d eps       ncg     rms          rms(c)
DAV:   1    -0.382776531199E+04   -0.38278E+04   -0.17267E-05  4920   0.249E-02    0.687E-03
DAV:   2    -0.382776530867E+04    0.33184E-05   -0.89068E-06  4920   0.182E-02    0.292E-03
DAV:   3    -0.382776530821E+04    0.46208E-06   -0.24645E-06  4920   0.521E-03    0.294E-03
DAV:   4    -0.382776530827E+04   -0.53842E-07   -0.11262E-06  4920   0.297E-03
   1 F= -.38277653E+04 E0= -.38277301E+04  d E =-.704835E-01

  free  energy   TOTEN  =     -3827.76530827 eV
  energy  without entropy=    -3827.69482472  energy(sigma->0) =    -3827.73006649
```

It started from PET-MAD's structure, slightly shaken. In 18 steps F fell by 0.18 eV, E0 ended at −3827.7301 eV, and the largest force ended at 0.039 eV/Å. The relaxation and the second sampling of k took 115 min of wall time on 60 CPU cores.

Its atoms are P 1 to 16, Tl 17 to 31 and Po 32 to 80. These are the relaxed atoms nearest to the defect, and any others that moved far.

| Atom | From the defect (Å) | Offset x, y, z (Å) | Moved (Å) |
|---|---|---|---|
| Po32 (the defect's) | 0.00 | 0.00 0.00 0.00 | 0.95 |
| Po34 | 3.09 | 0.22 −0.22 3.07 | 0.31 |
| Po35 | 3.23 | −0.20 −3.21 −0.37 | 0.17 |
| Po41 | 3.28 | 0.61 3.22 0.06 | 0.18 |
| Po56 | 3.44 | −0.57 0.25 −3.38 | 0.05 |
| Tl20 | 3.44 | 2.93 0.40 −1.76 | 0.55 |
| Tl27 | 3.57 | −3.44 0.35 −0.88 | 0.90 |
| P3 | 4.11 | −0.37 −2.65 −3.12 | 0.06 |
| Po46 | 4.33 | −3.08 −0.23 3.03 | 0.21 |
| Po53 | 4.42 | −2.63 3.55 0.11 | 0.20 |
| Po47 | 4.45 | 3.07 −3.19 −0.40 | 0.11 |
| Po39 | 4.60 | 0.36 3.20 3.29 | 0.24 |
| Po45 | 4.62 | 0.09 −3.60 2.89 | 0.17 |
| Po70 | 4.70 | 3.46 −0.26 3.18 | 0.13 |
| Po40 | 7.18 | 0.26 −6.64 2.71 | 0.34 |

E_defect − E_perfect = −3827.7301 − (−3822.2579) = −5.472 eV.

With the second sampling of k the same atoms gave this.

```
   1 F= -.38267776E+04 E0= -.38266986E+04  d E =-.158173E+00
```

There the difference is −3826.6986 − (−3821.2012) = −5.497 eV, which is the one used, as that mesh is denser. The error bar is √(0.025² + 0.006²), which is rounded to 0.03 eV.

Against the pure elements, E_f = −5.497 + (−52.809) − (−59.029) = 0.72 ± 0.03 eV. It becomes 0.72 + (−0.35) − (0.08) = 0.30 eV when fixed by the rival phases.

### The Po-on-P antisite, on site P8

#### Charge 0

VASP printed this energy after each step of the relaxation, in eV, and then these last iterations.

```
   1 F= -.38713718E+04 E0= -.38713269E+04  d E =-.897788E-01
   1 F= -.38714934E+04 E0= -.38714488E+04  d E =-.387149E+04
   2 F= -.38715215E+04 E0= -.38714777E+04  d E =-.387152E+04
   3 F= -.38715382E+04 E0= -.38714947E+04  d E =-.387154E+04
   4 F= -.38715500E+04 E0= -.38715069E+04  d E =-.387155E+04
   5 F= -.38715557E+04 E0= -.38715129E+04  d E =-.387156E+04
   6 F= -.38715559E+04 E0= -.38715134E+04  d E =-.387156E+04
   7 F= -.38715596E+04 E0= -.38715173E+04  d E =-.387156E+04
   8 F= -.38715637E+04 E0= -.38715213E+04  d E =-.387156E+04
   9 F= -.38715625E+04 E0= -.38715196E+04  d E =-.387156E+04
  10 F= -.38715728E+04 E0= -.38715300E+04  d E =-.387157E+04
  11 F= -.38715749E+04 E0= -.38715324E+04  d E =-.387157E+04
  12 F= -.38715771E+04 E0= -.38715344E+04  d E =-.387158E+04
  13 F= -.38715678E+04 E0= -.38715242E+04  d E =-.387157E+04
  14 F= -.38715761E+04 E0= -.38715327E+04  d E =-.387158E+04
  15 F= -.38715688E+04 E0= -.38715267E+04  d E =-.387157E+04
  16 F= -.38715790E+04 E0= -.38715362E+04  d E =-.387158E+04
  17 F= -.38715793E+04 E0= -.38715361E+04  d E =-.387158E+04
   1 F= -.38715796E+04 E0= -.38715364E+04  d E =-.863360E-01

       N       E                     dE             d eps       ncg     rms          rms(c)
...
DAV:   2    -0.387156666788E+04    0.20694E+00   -0.77970E-01 11655   0.178E+00    0.304E+00
DAV:   3    -0.387157271331E+04   -0.60454E-02   -0.22108E-01 12450   0.908E-01    0.172E+00
DAV:   4    -0.387158038263E+04   -0.76693E-02   -0.44160E-02 13140   0.396E-01    0.584E-01
DAV:   5    -0.387157981601E+04    0.56662E-03   -0.42461E-03 12360   0.253E-01    0.316E-01
DAV:   6    -0.387157955629E+04    0.25973E-03   -0.18057E-03  9885   0.129E-01    0.113E-01
DAV:   7    -0.387157956688E+04   -0.10594E-04   -0.51128E-04  7920   0.504E-02
   1 F= -.38715796E+04 E0= -.38715364E+04  d E =-.863360E-01

  free  energy   TOTEN  =     -3871.57956688 eV
  energy  without entropy=    -3871.49323089  energy(sigma->0) =    -3871.53639888
```

It started from PET-MAD's structure, slightly shaken. In 19 steps F fell by 0.21 eV, E0 ended at −3871.5364 eV, and the largest force ended at 0.022 eV/Å. The relaxation and the second sampling of k took 131 min of wall time on 60 CPU cores.

Its atoms are P 1 to 15, Tl 16 to 31 and Po 32 to 80. These are the relaxed atoms nearest to the defect, and any others that moved far.

| Atom | From the defect (Å) | Offset x, y, z (Å) | Moved (Å) |
|---|---|---|---|
| Po32 (the defect's) | 0.00 | 0.00 0.00 0.00 | 0.74 |
| P12 | 2.60 | −1.70 1.79 0.84 | 0.15 |
| P1 | 2.61 | 1.69 1.81 0.83 | 0.17 |
| Tl25 | 3.30 | 0.03 −2.63 −1.99 | 0.46 |
| P11 | 3.39 | −3.29 0.81 −0.24 | 0.13 |
| P4 | 3.41 | 3.28 0.87 −0.28 | 0.12 |
| Po78 | 3.57 | −0.40 1.56 −3.19 | 0.21 |
| Po80 | 3.61 | −3.06 −1.92 0.06 | 0.05 |
| Tl27 | 3.81 | −0.44 −1.95 3.25 | 1.39 |
| Po56 | 3.89 | 3.41 −1.87 0.00 | 0.09 |
| Po53 | 4.04 | 1.47 1.26 3.54 | 0.06 |
| Po65 | 4.18 | −1.82 1.28 3.53 | 0.18 |
| Po42 | 4.59 | 2.87 1.95 −3.01 | 0.05 |
| Po74 | 4.79 | −1.34 4.60 0.06 | 0.12 |
| Tl29 | 5.73 | −3.83 −2.23 3.63 | 0.41 |

E_defect − E_perfect = −3871.5364 − (−3822.2579) = −49.278 eV.

With the second sampling of k the same atoms gave this.

```
   1 F= -.38706539E+04 E0= -.38705708E+04  d E =-.166165E+00
```

There the difference is −3870.5709 − (−3821.2012) = −49.370 eV, which is the one used, as that mesh is denser. The error bar is √(0.091² + 0.006²), which is rounded to 0.09 eV.

Against the pure elements, E_f = −49.370 + (−8.898) − (−59.029) = 0.76 ± 0.09 eV. It becomes 0.76 + (0.08) − (0.08) = 0.76 eV when fixed by the rival phases.

## All the formation energies

| Defect | fixed by the rival phases (eV) | Error bar (eV) |
|---|---|---|
| Tl vacancy | 0.45 | 0.07 |
| Tl interstitial | −0.44 | 0.09 |
| Tl-on-P antisite | 1.00 | 0.02 |
| Tl-on-Po antisite | −0.20 | 0.02 |
| P vacancy | 0.92 | 0.12 |
| P interstitial | 0.62 | 0.14 |
| P-on-Tl antisite | 1.17 | 0.01 |
| P-on-Po antisite | 0.88 | 0.02 |
| Po vacancy | 0.29 | 0.02 |
| Po interstitial | −0.11 | 0.22 |
| Po-on-Tl antisite | 0.30 | 0.03 |
| Po-on-P antisite | 0.76 | 0.09 |

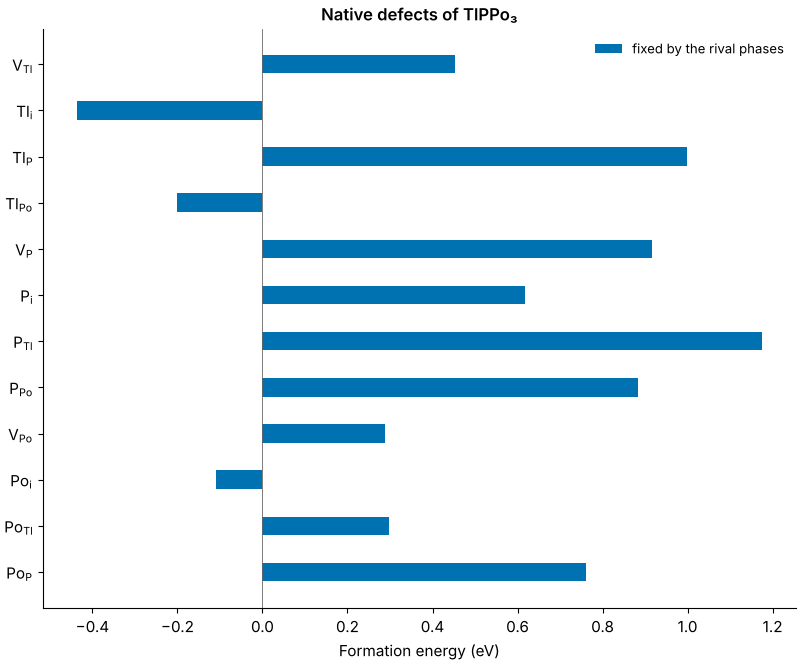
Each defect's formation energy at the chemical potentials that the neighbouring phases fix. V is a vacancy. A subscript i marks an interstitial. A pair of elements is an atom of the first on a site of the second.

## Disorder that keeps the composition

A set of defects that keeps the composition has an energy that depends on no chemical potential. Its members are far apart. In its error bar their changes with k add with their signs.

| Set | Defects | Their E_f against the pure elements (eV) | Sum (eV) | For each defect (eV) |
|---|---|---|---|---|
| Tl Frenkel pair | Tl vacancy, Tl interstitial | (0.80) + (−0.78) | 0.02 ± 0.03 | 0.01 |
| Tl–Po exchange | Tl-on-Po antisite, Po-on-Tl antisite | (−0.63) + (0.72) | 0.10 ± 0.04 | 0.05 |
| Po Frenkel pair | Po vacancy, Po interstitial | (0.21) + (−0.03) | 0.18 ± 0.23 | 0.09 |
| Schottky set | P vacancy, 3 × Po vacancy, Tl vacancy | (0.84) + 3 × (0.21) + (0.80), with 5 atoms returned to the crystal at −0.005 each | 2.24 ± 0.15 | 0.45 |
| P Frenkel pair | P vacancy, P interstitial | (0.84) + (0.70) | 1.53 ± 0.26 | 0.77 |
| P–Po exchange | P-on-Po antisite, Po-on-P antisite | (0.88) + (0.76) | 1.64 ± 0.11 | 0.82 |
| Tl–P exchange | Tl-on-P antisite, P-on-Tl antisite | (0.57) + (1.60) | 2.17 ± 0.02 | 1.09 |

## Limits

The supercell has 80 atoms, and no larger one was tried. Each kind was calculated on one site, from one start. Clusters and impurities are left out, so the cheapest defect is only that among defects of single atoms. The crystal has covalent P–P bonds, so a defect of a whole bonded group, which wasn't tried, could be cheaper. The error bars cover the k-points, and the unfinished relaxation, and leave out the cell's size, the functional and any lower minimum that no start found.
